# Inelastic neutron scattering: LaYb2Ge3F19, polymorph F2

The nominal charges in LaYb2Ge3F19 are La +3, Yb +2, Ge +4 and F -1.

The phonons here are calculated in the learned interatomic potential that was used for the structure search.

A neutron that creates a phonon loses that phonon's energy, so the scattering at each momentum transfer Q maps the spectrum. For one mode of angular frequency ω and eigenvector e, the strength is |Σ b·exp(−Q·U·Q/2)·(Q·e)/√m|²·(n + 1)·ħ/(2ω). Σ runs over the primitive cell's N atoms, b is the natural element's coherent scattering length in pymatgen's table, U the atom's mean square displacement, m its mass and n the mode's occupation. The dynamical matrix is taken at Q with the atoms' positions in its phases, so e already holds the phase factor through which the atoms interfere. S(Q, E) is the sum of the strengths in an energy bin, averaged over the directions of Q, and divided by N and by the bin's width. Modes under 0.1 THz are left out.

Polymorph F2's values are those of ordering F2-1 (P1, 50 atoms) alone. It stands for 100% of the weight at 300 K, which is its own and that of any other orderings that weren't calculated and are assigned to it. It is periodic, so disorder among the sites isn't included.

## Polymorph F2

The phonons are the learned potential's, from a supercell of 3000 atoms. In each of 40 shells of Q, 0.25 1/Å thick, 100 vectors were drawn at random. The table gives S(Q, E) in thousandths of fm² per meV and atom, averaged over ranges of Q in 1/Å. Empty rows are skipped. Below the optical modes the scattering comes from few of the vectors, and is the least sure. Warming fills the low modes, but its thermal factor also weakens every one-phonon line, so the warm spectrum can lie under the cold one at high energies.

| Energy (meV) | 20 K, Q 0 to 2 | 20 K, Q 2 to 4 | 20 K, Q 4 to 6 | 20 K, Q 6 to 8 | 20 K, Q 8 to 10 | 300 K, Q 2 to 10 |
| --- | --- | --- | --- | --- | --- | --- |
| 0.0 to 2.3 | 0.6 | 9.0 | 14.5 | 39.7 | 55.8 | 196.3 |
| 2.3 to 4.6 | 1.7 | 20.5 | 48.8 | 93.2 | 125.6 | 296.4 |
| 4.6 to 6.9 | 4.4 | 53.2 | 130.3 | 218.3 | 345.9 | 506.8 |
| 6.9 to 9.2 | 4.0 | 51.4 | 120.1 | 215.9 | 320.5 | 375.5 |
| 9.2 to 11.5 | 3.5 | 44.2 | 109.7 | 188.2 | 276.8 | 274.7 |
| 11.5 to 13.9 | 3.3 | 43.3 | 111.3 | 182.1 | 266.6 | 230.0 |
| 13.9 to 16.2 | 3.4 | 38.8 | 96.5 | 163.3 | 246.8 | 180.5 |
| 16.2 to 18.5 | 3.1 | 34.1 | 87.6 | 147.2 | 216.3 | 146.2 |
| 18.5 to 20.8 | 3.3 | 30.2 | 77.1 | 132.6 | 190.6 | 119.4 |
| 20.8 to 23.1 | 2.1 | 19.8 | 50.2 | 89.0 | 124.5 | 71.6 |
| 23.1 to 25.4 | 2.1 | 18.9 | 49.0 | 84.4 | 120.7 | 63.3 |
| 25.4 to 27.7 | 1.7 | 16.0 | 39.6 | 70.7 | 98.4 | 48.0 |
| 27.7 to 30.0 | 2.3 | 21.8 | 52.0 | 95.1 | 132.4 | 60.7 |
| 30.0 to 32.3 | 1.8 | 16.2 | 38.9 | 69.1 | 95.5 | 43.9 |
| 32.3 to 34.6 | 1.3 | 7.9 | 20.3 | 36.4 | 51.3 | 21.6 |
| 34.6 to 36.9 | 1.0 | 6.8 | 17.6 | 30.3 | 43.9 | 19.1 |
| 36.9 to 39.2 | 1.1 | 6.5 | 17.3 | 30.4 | 44.7 | 18.3 |
| 39.2 to 41.6 | 3.9 | 15.9 | 42.8 | 78.4 | 111.6 | 42.8 |
| 41.6 to 43.9 | 2.7 | 12.5 | 33.2 | 63.5 | 89.3 | 35.0 |
| 43.9 to 46.2 | 1.7 | 9.7 | 26.2 | 49.9 | 71.2 | 27.8 |
| 46.2 to 48.5 | 1.4 | 7.8 | 20.4 | 37.9 | 54.5 | 21.7 |
| 48.5 to 50.8 | 1.4 | 6.6 | 19.1 | 33.0 | 47.5 | 19.6 |
| 50.8 to 53.1 | 0.8 | 3.9 | 10.7 | 18.4 | 27.3 | 11.1 |
| 53.1 to 55.4 | 0.7 | 4.2 | 10.8 | 20.3 | 28.2 | 11.6 |
| 55.4 to 57.7 | 0.2 | 1.1 | 2.9 | 4.9 | 7.7 | 3.0 |
| 57.7 to 60.0 | 0.4 | 3.9 | 9.8 | 16.6 | 25.8 | 9.9 |
| 60.0 to 62.3 | 0.4 | 4.4 | 11.2 | 18.8 | 28.2 | 10.8 |
| 62.3 to 64.6 | 0.5 | 3.9 | 9.7 | 16.8 | 26.4 | 9.4 |
| 64.6 to 67.0 | 0.2 | 1.6 | 3.8 | 6.6 | 9.7 | 3.7 |
| 67.0 to 69.3 | 0.5 | 2.5 | 6.4 | 11.1 | 17.4 | 6.3 |
| 69.3 to 71.6 | 0.4 | 2.0 | 5.1 | 8.3 | 13.3 | 5.0 |
| 71.6 to 73.9 | 0.5 | 2.5 | 6.0 | 10.2 | 17.2 | 5.9 |
| 73.9 to 76.2 | 0.4 | 1.6 | 3.7 | 7.0 | 11.3 | 4.1 |
| 76.2 to 78.5 | 0.4 | 2.2 | 5.6 | 9.7 | 14.9 | 5.5 |
| 78.5 to 80.8 | 0.5 | 2.7 | 6.3 | 11.8 | 17.5 | 6.4 |
| 80.8 to 83.1 | 0.5 | 2.2 | 5.0 | 9.4 | 14.8 | 5.2 |
| 83.1 to 85.4 | 1.3 | 3.1 | 9.3 | 18.7 | 26.6 | 9.6 |
| 85.4 to 87.7 | 0.6 | 1.6 | 4.3 | 8.3 | 12.1 | 4.4 |
| 87.7 to 90.0 | 0.1 | 0.5 | 1.1 | 2.1 | 2.9 | 1.2 |

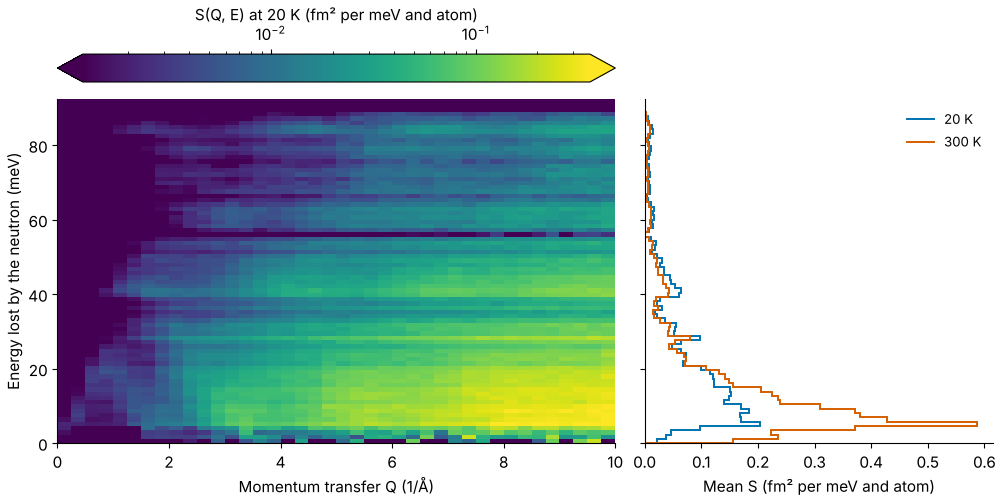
The coherent one-phonon scattering by a powder of F2 at 20 K (left, on a logarithmic scale), and its mean over Q from 2 to 10 1/Å at two temperatures (right). The speckle comes from sampling 100 vectors in each shell of Q.

These are the peaks of the mean spectrum at 20 K. A peak is a bin, 1.15 meV wide, that stands over three combined standard errors above the dip between it and any higher one. The search starts after the first bin that lies wholly above 0.1 THz, and at most the ten highest are listed.

| Energy (meV) | THz | S (fm² per meV and atom) | Standard error of S over ten batches of directions |
| --- | --- | --- | --- |
| 5.2 | 1.26 | 0.2040 | ±0.0038 |
| 8.7 | 2.09 | 0.1850 | ±0.0026 |
| 13.3 | 3.21 | 0.1529 | ±0.0017 |
| 22.5 | 5.44 | 0.0738 | ±0.0006 |
| 28.3 | 6.84 | 0.0982 | ±0.0010 |
| 31.7 | 7.68 | 0.0559 | ±0.0006 |
| 36.4 | 8.79 | 0.0313 | ±0.0005 |
| 41.0 | 9.91 | 0.0638 | ±0.0006 |
| 49.1 | 11.86 | 0.0305 | ±0.0006 |
| 53.7 | 12.98 | 0.0204 | ±0.0002 |

## Limits

The bars cover the sampling alone. Incoherent scattering, absorption, scattering by several phonons and the modes' widths are left out, as is which Q and E an instrument can reach. No separate long-range electric term is added to the phonons, so the splitting of longitudinal from transverse optical modes is missing at Γ and rough near it. The potential has no spins, and magnetic scattering is left out.
